# The vibrations of MnV3Pd2F21

The nominal charges in MnV3Pd2F21 are Mn +2, V +5, Pd +2 and F -1. These are the harmonic vibrations of its low states, in a learned interatomic potential.

## S1, at 0.0 meV/atom

Harmonic phonons, in a supercell of 108 atoms: the mean frequency is 9.55 THz and the highest 24.65 THz.
This small supercell only interpolates most wave vectors, so imaginary modes in it are weak evidence of instability. They came out at q = (0, 0.5, 0), 3.66i THz (its cell is too large to follow); q = (0, 0.5, 0.5), 3.58i THz (its cell is too large to follow); q = (0.5, 0, 0), 2.72i THz (its cell is too large to follow); q = (0.5, 0, 0.5), 2.68i THz (its cell is too large to follow).
On the mesh, 1.8% of the modes came out below 0.3i THz. Imaginary modes count as real in what follows.
The zero-point energy is 59.7 meV/atom. The vibrational free energy is 22.4 meV/atom at 300 K and -216.2 at 900 K, with entropies of 2.90 and 5.88 k per atom.

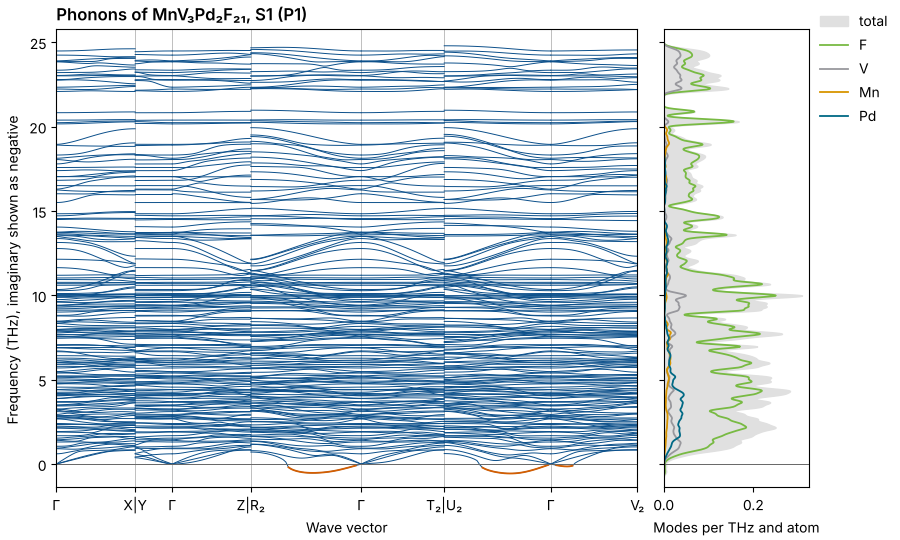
The phonon dispersion of S1, the lowest state, and its density of states by element, from finite displacements in a supercell of 864 atoms in the learned potential, with no splitting of longitudinal and transverse optical modes at Γ. A branch dips to 0.56i THz, but only where it is interpolated: at the wave vectors that the supercell holds, none is imaginary. The search's smaller supercell had given 3.66i THz at q = (0, 0.5, 0), which this one doesn't bear out. The top tenth of the frequency range, which ends near 24.8 THz, is 66% F and 34% V by kinetic energy, and the lowest 15% of the modes are 68% F.

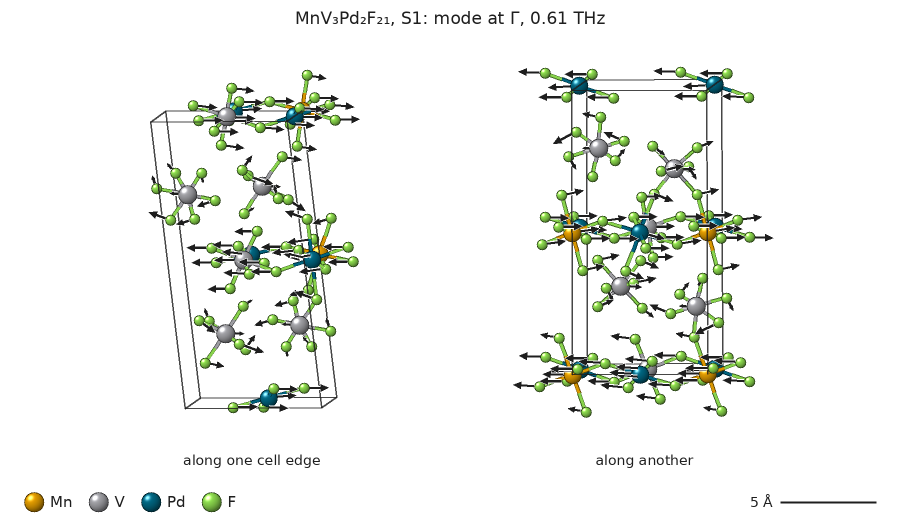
The lowest optical mode at Γ, in S1: 0.61 THz (20 cm⁻¹). By kinetic energy it is 44% F, 35% Pd and 12% V. The arrows give the atoms' displacements, much enlarged and seen along two edges of the cell. Those under 15% of the largest are left out.

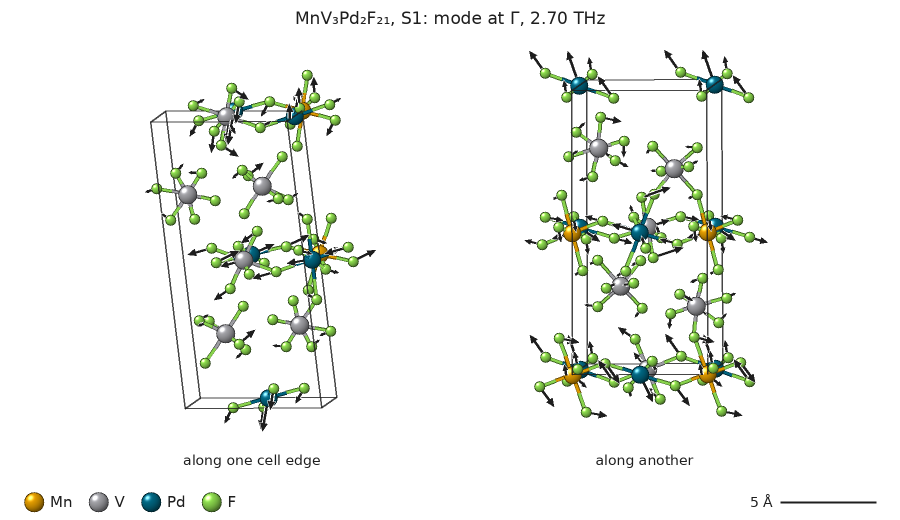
The mode at Γ in which Pd carries most of the motion, in S1: 2.70 THz (90 cm⁻¹). By kinetic energy it is 54% Pd and 35% F. The arrows give the atoms' displacements, much enlarged and seen along two edges of the cell. Those under 15% of the largest are left out.

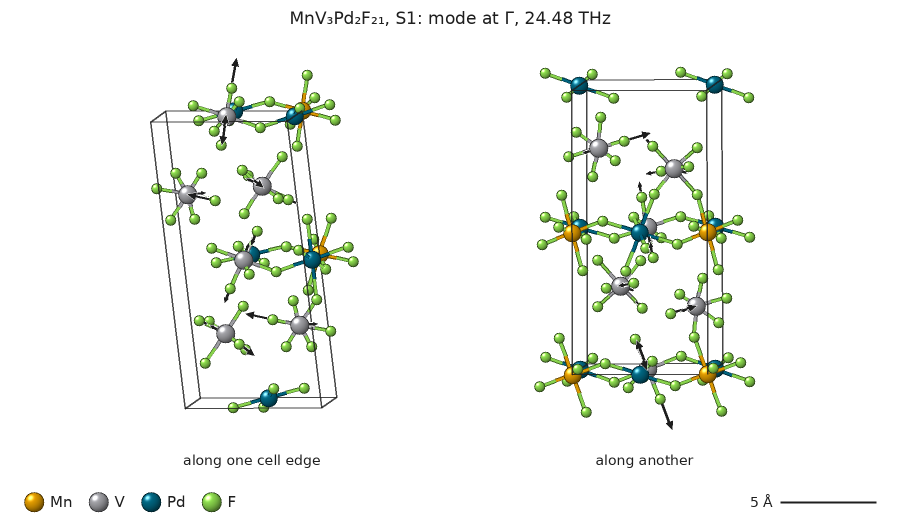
The highest mode at Γ, in S1: 24.48 THz (817 cm⁻¹). By kinetic energy it is 62% F and 38% V. The arrows give the atoms' displacements, much enlarged and seen along two edges of the cell. Those under 15% of the largest are left out.

## S43, at +4.4 meV/atom

Harmonic phonons, in a supercell of 108 atoms: the mean frequency is 9.57 THz and the highest 24.68 THz.
This small supercell only interpolates most wave vectors, so imaginary modes in it are weak evidence of instability. They came out at q = (0, 0.5, 0.5), 2.97i THz (its cell is too large to follow); q = (0, 0.5, 0), 2.95i THz (its cell is too large to follow); q = (0.5, 0, 0), 2.27i THz (its cell is too large to follow); q = (0.5, 0, 0.5), 2.25i THz (its cell is too large to follow).
On the mesh, 2.1% of the modes came out below 0.3i THz. Imaginary modes count as real in what follows.
The zero-point energy is 59.8 meV/atom. The vibrational free energy is 21.1 meV/atom at 300 K and -220.4 at 900 K, with entropies of 2.96 and 5.94 k per atom.

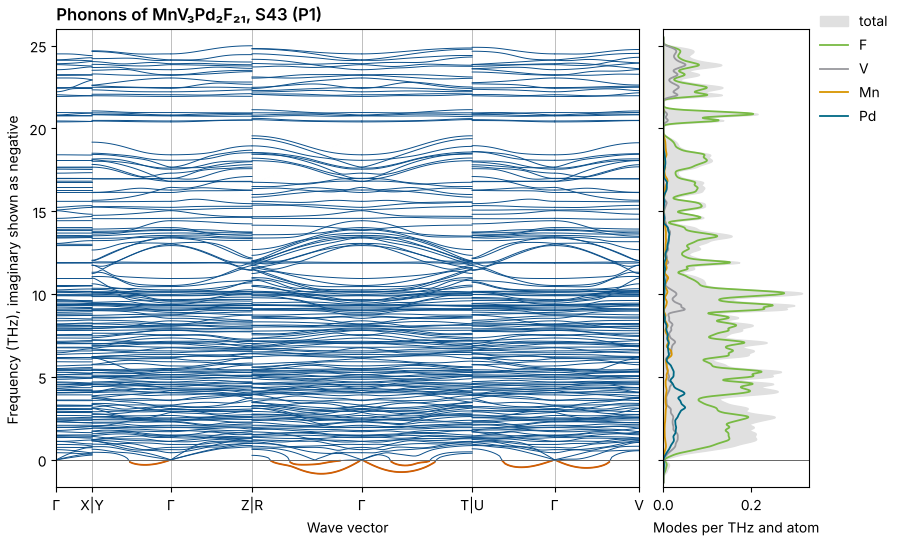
The phonon dispersion of S43, at +4.4 meV/atom, and its density of states by element, from finite displacements in a supercell of 864 atoms in the learned potential, with no splitting of longitudinal and transverse optical modes at Γ. A branch dips to 0.84i THz, but only where it is interpolated: at the wave vectors that the supercell holds, none is imaginary. The search's smaller supercell had given 2.97i THz at q = (0, 0.5, 0.5), which this one doesn't bear out. The top tenth of the frequency range, which ends near 25.0 THz, is 62% F and 38% V by kinetic energy, and the lowest 15% of the modes are 72% F.

## S101, at +6.1 meV/atom

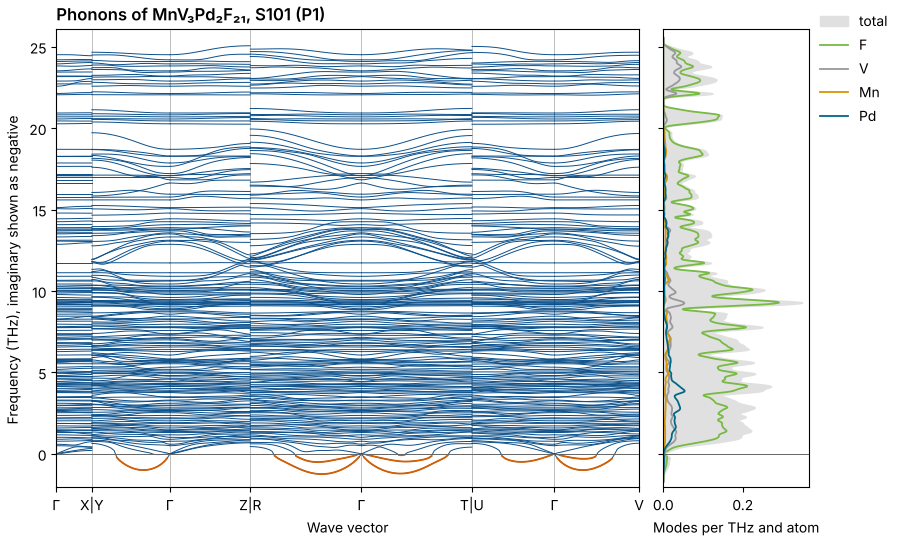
The phonon dispersion of S101, at +6.1 meV/atom, and its density of states by element, from finite displacements in a supercell of 864 atoms in the learned potential, with no splitting of longitudinal and transverse optical modes at Γ. A branch dips to 1.24i THz, but only where it is interpolated: at the wave vectors that the supercell holds, none is imaginary. The top tenth of the frequency range, which ends near 25.1 THz, is 64% F and 36% V by kinetic energy, and the lowest 15% of the modes are 71% F.
